# Isotope shifts of the vibrations: Ag4B2OF8, polymorph S38

The nominal charges in Ag4B2OF8 are Ag +1, B +3, O -2 and F -1.

The modes are from r²SCAN+rVV10, in our DFT code.

Changing an isotope changes the masses and leaves the force constants alone, so the shifts show which atoms each line belongs to. The dynamical matrix was built again from the force constants that were calculated for the vibrations at Γ, with each of the elements below in turn given another mass, and modes were paired by the overlap of their eigenvectors. A star marks a pair whose squared overlap is under 0.7, where the new mass mixes neighbouring modes and the shift means little. The masses are physical constants.

| Element | Usual mass (amu) | Substituted mass (amu) |
| --- | --- | --- |
| B | 10.810 | 10.013 |
| O | 15.999 | 17.999 |
| Ag | 107.868 | 108.905 |

| cm⁻¹ | Symmetry | B's share (%), and shift with ¹⁰B (cm⁻¹) | O's share (%), and shift with ¹⁸O (cm⁻¹) | Ag's share (%), and shift with ¹⁰⁹Ag (cm⁻¹) |
| --- | --- | --- | --- | --- |
| 18.2 | Au | 1, 0.01 | 0, 0.00 | 90, -0.08 |
| 28.1 | Au | 1, 0.01 | 1, -0.01 | 84, -0.11 |
| 33.5 | Ag | 2, 0.02 | 1, -0.02 | 76, -0.12 |
| 41.3 | Au | 0, 0.01 | 0, 0.00 | 91, -0.18 |
| 42.7 | Ag | 1, 0.01 | 0, -0.01 | 77, -0.16 |
| 43.6 | Ag | 2, 0.04 | 0, -0.01 | 78, -0.16 |
| 48.5 | Ag | 1, 0.01 | 1, -0.02 | 80, -0.19 |
| 48.5 | Au | 1, 0.01 | 1, -0.02 | 83, -0.19 |
| 51.9 | Au | 1, 0.01 | 0, -0.01 | 86, -0.21 |
| 51.9 | Ag | 1, 0.01 | 1, -0.02 | 76, -0.19 |
| 52.6 | Au | 1, 0.01 | 0, -0.01 | 79, -0.20 |
| 55.9 | Au | 2, 0.04 | 9, -0.33 | 65, -0.17 |
| 63.1 | Au | 1, 0.03 | 1, -0.02 | 73, -0.22 |
| 64.0 | Ag | 2, 0.06 | 0, 0.00 | 69, -0.21 |
| 66.3 | Au | 2, 0.04 | 1, -0.04 | 61, -0.19 |
| 71.3 | Au | 1, 0.02 | 1, -0.03 | 85, -0.29 |
| 73.5 | Ag | 2, 0.06 | 3, -0.16 | 72, -0.25 |
| 76.5 | Ag | 5, 0.13 | 6, -0.27 | 40, -0.15 |
| 79.0 | Au | 4, 0.11 | 10, -0.51 | 32, -0.12 |
| 79.9 | Ag | 5, 0.15 | 2, -0.11 | 36, -0.14 |
| 83.1 | Au | 3, 0.08 | 2, -0.11 | 58, -0.23 |
| 85.5 | Ag | 4, 0.11 | 3, -0.16 | 38, -0.16 |
| 95.7 | Au | 2, 0.07 | 3, -0.17 | 24, -0.11 |
| 101.0 | Ag | 3, 0.12 | 3, -0.22 | 22, -0.10 |
| 110.5 | Au | 7, 0.28 | 19, -1.24 | 37, -0.19 |
| 117.8 | Au | 1, 0.06 | 0, -0.02 | 52, -0.29 |
| 119.3 | Ag | 1, 0.04 | 2, -0.20 | 76, -0.43 |
| 123.9 | Ag | 4, 0.17 | 18, -1.41 | 18, -0.11 |
| 125.3 | Au | 4, 0.16 | 1, -0.06 | 32, -0.19 |
| 129.9 | Ag | 4, 0.19 | 3, -0.19 | 27, -0.17 |
| 134.0 | Au | 3, 0.17 | 3, -0.21 | 30, -0.19 |
| 135.9 | Ag | 4, 0.21 | 6, -0.44 | 11, -0.07 |
| 138.5 | Au | 1, 0.07 | 2, -0.16 | 66, -0.44 |
| 143.1 | Au | 2, 0.13 | 1, -0.07 | 25, -0.16 |
| 143.8 | Ag | 3, 0.15 | 2, -0.13 | 7, -0.05 |
| 155.7 | Au | 2, 0.12 | 1, -0.11 | 26, -0.19 |
| 157.8 | Ag | 6, 0.35 | 7, -0.61 | 11, -0.09 |
| 163.7 | Ag | 0, 0.02 | 1, -0.07 | 22, -0.17 |
| 169.2 | Ag | 2, 0.15 | 2, -0.20 | 21, -0.17 |
| 172.7 | Au | 0, 0.03 | 1, -0.07 | 28, -0.23 |
| 182.9 | Au | 5, 0.33 | 9, -0.96 | 17, -0.15 |
| 196.9 | Ag | 7, 0.50 | 13, -1.51 | 14, -0.13 |
| 206.1 | Au | 1, 0.09 | 2, -0.20 | 14, -0.14 |
| 242.7 | Au | 0, 0.01 | 0, -0.05 | 10, -0.12 |
| 261.6 | Ag | 0, 0.03 | 1, -0.16 | 7, -0.09 |
| 267.4 | Au | 0, 0.02 | 1, -0.18 | 15, -0.19 |
| 273.6 | Ag | 0, 0.01 | 0, -0.06 | 5, -0.07 |
| 286.1 | Ag | 0, 0.04 | 1, -0.14 | 8, -0.10 |
| 299.0 | Ag | 1, 0.09 | 0, -0.04 | 5, -0.07 |
| 304.4 | Au | 3, 0.33 | 0, -0.01 | 1, -0.02 |
| 306.3 | Ag | 3, 0.34 | 0, -0.02 | 0, 0.00 |
| 310.2 | Au | 3, 0.35 | 0, -0.02 | 1, -0.01 |
| 312.8 | Ag | 3, 0.30 | 0, -0.07 | 2, -0.02 |
| 320.5 | Au | 1, 0.09 | 1, -0.11 | 11, -0.16 |
| 330.1 | Au | 2, 0.23 | 0, -0.07 | 5, -0.07 |
| 332.2 | Ag | 3, 0.33 | 0, -0.01 | 1, -0.01 |
| 354.3 | Au | 0, 0.06 | 0, -0.10 | 12, -0.20 |
| 388.8 | Au | 1, 0.16 | 19, -4.37 | 0, 0.00 |
| 390.4 | Ag | 1, 0.15 | 19, -4.46 | 0, 0.00 |
| 444.7 | Au | 6, 1.04 | 9, -2.60 | 0, 0.00 |
| 446.3 | Ag | 5, 0.80 | 9, -2.66 | 1, -0.01 |
| 469.9 | Au | 9, 1.57 | 2, -0.68 | 0, 0.00 |
| 475.4 | Ag | 9, 1.55 | 2, -0.63 | 0, 0.00 |
| 491.0 | Ag | 9, 1.66 | 0, -0.07 | 0, 0.00 |
| 493.8 | Au | 10, 1.72 | 0, -0.15 | 0, 0.00 |
| 551.1 | Au | 5, 0.93 | 34, -10.31 | 0, 0.00 |
| 553.4 | Ag | 4, 0.77 | 36, -10.78 | 0, 0.00 |
| 563.1 | Ag | 17, 3.48 | 16, -5.58 | 0, 0.00 |
| 564.2 | Au | 17, 3.46 | 16, -5.56 | 0, 0.00 |
| 615.2 | Ag | 7, 1.58 | 26, -10.00 | 0, -0.01 |
| 616.3 | Au | 7, 1.64 | 25, -9.80 | 0, 0.00 |
| 738.3 | Au | 1, 0.36 | 35, -13.80 | 0, 0.00 |
| 739.7 | Ag | 1, 0.27 | 35, -13.83 | 0, 0.00 |
| 797.2 | Ag | 24, 7.25 | 16, -8.04 | 0, 0.00 |
| 798.4 | Au | 25, 7.33 | 16, -8.13 | 0, 0.00 |
| 934.9 | Ag | 80, 29.39 | 0, -0.21 | 0, 0.00 |
| 938.5 | Au | 79, 29.21 | 1, -0.56 | 0, 0.00 |
| 945.1 | Au | 81, 30.04 | 1, -0.37 | 0, 0.00 |
| 956.0 | Ag | 80, 30.10 | 1, -0.52 | 0, 0.00 |
| 986.3 | Au | 80, 31.04 | 1, -0.77 | 0, 0.00 |
| 988.3 | Ag | 81, 31.29 | 1, -0.55 | 0, 0.00 |
| 1041.3 | Au | 80, 32.64 | 5, -2.79 | 0, 0.00 |
| 1066.0 | Ag | 81, 33.89 | 3, -2.03 | 0, 0.00 |
| 1122.7 | Au | 68, 27.53 | 27, -23.95 | 0, 0.00 |
| 1126.1 | Ag | 62, 25.50 | 35, -26.95 | 0, 0.00 |
| 1148.1 | Au | 65, 32.42 | 31, -12.11 | 0, 0.00 |
| 1151.4 | Ag | 71, 34.40 | 25, -9.85 | 0, 0.00 |

For a small change of mass, or a mode that the element dominates, and unless the mode mixes with a near one of its own symmetry, a shift is close to ω[√(1 − s(1 − m/m′)) − 1], where m and m′ are the two masses and s is the element's share of the kinetic energy. That is exact for a diatomic molecule, and for any mode to first order in the change of mass. For the mode at 1151 cm⁻¹ (Ag) with ¹⁰B that is 1151.4 × [√(1 − 0.709 × -0.0796) − 1] = 32.04 cm⁻¹, against 34.40 from the whole matrix. The shifts are harmonic, and leave out the change of volume and the disorder of a mixture of isotopes.

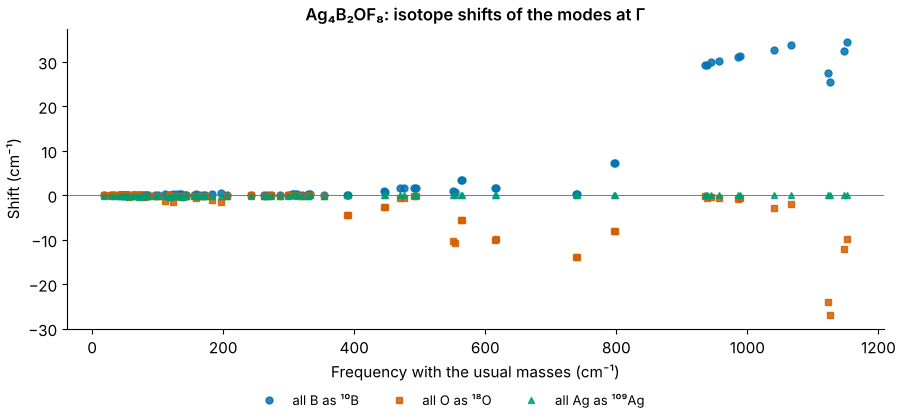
How far each real mode at Γ of polymorph S38 of Ag4B2OF8 moves when all atoms of one element are given another isotope's mass.
